# The melt: density, structure, diffusion and viscosity: RbYbAu3, polymorph S2

The nominal charges in RbYbAu3 are Rb +1, Yb +2 and Au -1.

Classical molecular dynamics of the melt in a learned interatomic potential, with diffusion from mean squared displacements and viscosity from the Green–Kubo relation. A melt has no memory of a polymorph, so this holds for the composition. The box holds 320 atoms for 82 ps, so the melt cannot part into two liquids or lose a gas as a real one might, and diffusion in so small a box is somewhat too slow. The nuclei are classical, and the potential has no explicit electrons.

A box of 320 atoms was melted at 1552 K and drawn out into a cube. Copies were run at 1.05, 1.2 and 1.35 times 1104 K, a working value that was set from the runs on polymorph S2 and is not a melting point. Each settled for 12 ps and was measured for 20 ps at zero pressure, and then ran for 50 ps at its mean volume with a weak thermostat. The time step was 3 fs.

A run is left out if it swelled to over 2.5 times the volume of the crystal at rest, as when something boils off, or if its volume drifted steadily by over 6% from the first three tenths of the measured stretch to the last three. So is any run hotter than one that swelled.

| T (K) | Volume over the crystal's | Drift (%) | Kept |
| --- | --- | --- | --- |
| 1160 | 1.01 ± 0.01 | 0.3 | yes |
| 1330 | 1.04 ± 0.01 | -1.4 | yes |
| 1490 | 1.05 ± 0.01 | 1.1 | yes |

## Density and heat capacity

The enthalpy is measured from the crystal at rest, whose volume is 29.75 Å³ per atom. Errors are from five blocks, and are doubled, since a melt's blocks are correlated. The density is 1.66054 × 169.884/V, where 169.884 is the mean atomic mass.

| T set (K) | T found (K) | Enthalpy (meV/atom) | V (Å³/atom) | Density (g/cm³) |
| --- | --- | --- | --- | --- |
| 1160 | 1158 | 475.7 ± 4.4 | 30.01 ± 0.14 | 9.401 ± 0.043 |
| 1330 | 1344 | 547.3 ± 2.9 | 30.92 ± 0.26 | 9.123 ± 0.077 |
| 1490 | 1492 | 593.8 ± 1.9 | 31.11 ± 0.13 | 9.068 ± 0.038 |

A melt that is still settling, or boiling, shows a drift. These are successive tenths of each measured stretch, as the enthalpy and V.

| Tenth | 1160 K | 1330 K | 1490 K |
| --- | --- | --- | --- |
| 1 | 472.4, 29.82 | 540.6, 31.12 | 606.1, 31.21 |
| 2 | 478.6, 30.18 | 553.9, 31.19 | 585.8, 30.81 |
| 3 | 475.6, 29.94 | 550.5, 31.51 | 582.5, 30.82 |
| 4 | 468.3, 30.01 | 536.9, 31.08 | 599.8, 30.97 |
| 5 | 470.5, 29.92 | 549.2, 30.49 | 587.6, 31.03 |
| 6 | 469.5, 30.29 | 552.0, 30.85 | 599.2, 31.38 |
| 7 | 473.7, 29.70 | 546.7, 30.47 | 596.8, 30.96 |
| 8 | 484.7, 29.85 | 554.2, 30.81 | 595.0, 31.42 |
| 9 | 481.5, 30.20 | 544.3, 30.88 | 584.9, 31.32 |
| 10 | 482.3, 30.16 | 544.6, 30.81 | 600.2, 31.16 |

A straight line's slope is Σ (T − T̄) y / Σ (T − T̄)², with the temperatures found, and its error is from the points' errors or their scatter, whichever is larger. With y = ln V the expansion is 6.17/56019 = 110 ± 34 × 10⁻⁶/K, and with y the enthalpy the heat capacity is 19880/56019 = 0.3549 meV/K per atom, or 4.12 ± 0.23 k.

## Structure

g(r) is the density of one element's atoms at a distance r from another's, over their mean density. It was gathered in steps of 0.05 Å, and is printed in steps of 0.1 Å from the first that isn't empty.

At 1160 K:

| r (Å) | Rb–Rb | Rb–Yb | Rb–Au | Yb–Yb | Yb–Au | Au–Au |
| --- | --- | --- | --- | --- | --- | --- |
| 2.35 | 0 | 0 | 0 | 0 | 0 | 0.01 |
| 2.45 | 0 | 0 | 0 | 0 | 0.02 | 0.23 |
| 2.55 | 0 | 0 | 0 | 0 | 0.20 | 1.22 |
| 2.65 | 0 | 0 | 0.01 | 0 | 1.02 | 2.46 |
| 2.75 | 0.01 | 0 | 0.05 | 0 | 2.57 | 3.10 |
| 2.85 | 0.03 | 0 | 0.20 | 0 | 4.33 | 2.84 |
| 2.95 | 0.10 | 0 | 0.48 | 0.01 | 5.39 | 2.28 |
| 3.05 | 0.21 | 0.01 | 0.97 | 0.04 | 5.26 | 1.73 |
| 3.15 | 0.43 | 0.05 | 1.42 | 0.17 | 4.52 | 1.26 |
| 3.25 | 0.72 | 0.08 | 1.80 | 0.43 | 3.58 | 0.97 |
| 3.35 | 0.97 | 0.17 | 1.96 | 0.77 | 2.70 | 0.80 |
| 3.45 | 1.26 | 0.28 | 2.00 | 1.15 | 1.97 | 0.68 |
| 3.55 | 1.49 | 0.38 | 1.92 | 1.65 | 1.48 | 0.64 |
| 3.65 | 1.79 | 0.53 | 1.81 | 2.00 | 1.15 | 0.59 |
| 3.75 | 1.97 | 0.68 | 1.57 | 2.34 | 0.88 | 0.57 |
| 3.85 | 2.09 | 0.83 | 1.37 | 2.37 | 0.73 | 0.58 |
| 3.95 | 2.12 | 0.87 | 1.16 | 2.50 | 0.59 | 0.63 |
| 4.05 | 2.16 | 0.93 | 1.02 | 2.37 | 0.52 | 0.69 |
| 4.15 | 2.03 | 0.92 | 0.88 | 2.14 | 0.48 | 0.73 |
| 4.25 | 2.01 | 0.90 | 0.79 | 1.94 | 0.44 | 0.81 |
| 4.35 | 1.92 | 0.92 | 0.71 | 1.83 | 0.47 | 0.85 |
| 4.45 | 1.82 | 0.85 | 0.64 | 1.60 | 0.45 | 0.98 |
| 4.55 | 1.74 | 0.82 | 0.60 | 1.54 | 0.50 | 1.07 |
| 4.65 | 1.59 | 0.78 | 0.59 | 1.41 | 0.54 | 1.15 |
| 4.75 | 1.63 | 0.72 | 0.56 | 1.38 | 0.61 | 1.21 |
| 4.85 | 1.33 | 0.70 | 0.54 | 1.30 | 0.69 | 1.26 |
| 4.95 | 1.34 | 0.65 | 0.55 | 1.46 | 0.78 | 1.32 |
| 5.05 | 1.25 | 0.62 | 0.58 | 1.42 | 0.87 | 1.34 |
| 5.15 | 1.15 | 0.63 | 0.56 | 1.52 | 0.97 | 1.35 |
| 5.25 | 1.12 | 0.69 | 0.59 | 1.54 | 1.09 | 1.35 |
| 5.35 | 1.01 | 0.71 | 0.63 | 1.55 | 1.19 | 1.34 |
| 5.45 | 0.99 | 0.76 | 0.67 | 1.60 | 1.27 | 1.31 |
| 5.55 | 1.07 | 0.82 | 0.72 | 1.62 | 1.36 | 1.28 |
| 5.65 | 0.97 | 0.90 | 0.78 | 1.56 | 1.33 | 1.27 |
| 5.75 | 1.01 | 0.95 | 0.84 | 1.48 | 1.30 | 1.23 |
| 5.85 | 1.05 | 1.02 | 0.86 | 1.40 | 1.25 | 1.17 |
| 5.95 | 1.01 | 1.04 | 0.89 | 1.37 | 1.21 | 1.14 |

At 1330 K:

| r (Å) | Rb–Rb | Rb–Yb | Rb–Au | Yb–Yb | Yb–Au | Au–Au |
| --- | --- | --- | --- | --- | --- | --- |
| 2.35 | 0 | 0 | 0 | 0 | 0 | 0.03 |
| 2.45 | 0 | 0 | 0 | 0 | 0.04 | 0.33 |
| 2.55 | 0 | 0 | 0 | 0 | 0.32 | 1.29 |
| 2.65 | 0 | 0 | 0.02 | 0 | 1.17 | 2.48 |
| 2.75 | 0 | 0 | 0.08 | 0 | 2.82 | 2.95 |
| 2.85 | 0.03 | 0.01 | 0.27 | 0 | 4.26 | 2.69 |
| 2.95 | 0.10 | 0.02 | 0.60 | 0.05 | 4.93 | 2.18 |
| 3.05 | 0.24 | 0.03 | 1.05 | 0.09 | 4.77 | 1.65 |
| 3.15 | 0.49 | 0.06 | 1.45 | 0.27 | 4.13 | 1.28 |
| 3.25 | 0.77 | 0.11 | 1.74 | 0.44 | 3.28 | 1.02 |
| 3.35 | 1.11 | 0.22 | 1.92 | 0.83 | 2.64 | 0.82 |
| 3.45 | 1.18 | 0.36 | 1.98 | 1.14 | 1.96 | 0.74 |
| 3.55 | 1.42 | 0.45 | 1.82 | 1.62 | 1.54 | 0.64 |
| 3.65 | 1.77 | 0.60 | 1.74 | 1.92 | 1.21 | 0.66 |
| 3.75 | 1.65 | 0.70 | 1.57 | 2.14 | 0.96 | 0.61 |
| 3.85 | 1.88 | 0.83 | 1.36 | 2.02 | 0.81 | 0.64 |
| 3.95 | 1.88 | 0.94 | 1.20 | 2.13 | 0.70 | 0.65 |
| 4.05 | 1.89 | 1.02 | 1.04 | 2.10 | 0.59 | 0.70 |
| 4.15 | 1.93 | 1.00 | 0.94 | 2.04 | 0.55 | 0.73 |
| 4.25 | 1.83 | 1.03 | 0.85 | 1.86 | 0.55 | 0.81 |
| 4.35 | 1.73 | 1.01 | 0.75 | 1.65 | 0.53 | 0.88 |
| 4.45 | 1.72 | 0.91 | 0.69 | 1.55 | 0.51 | 0.94 |
| 4.55 | 1.65 | 0.88 | 0.64 | 1.48 | 0.56 | 1.04 |
| 4.65 | 1.54 | 0.88 | 0.61 | 1.45 | 0.61 | 1.08 |
| 4.75 | 1.49 | 0.78 | 0.59 | 1.34 | 0.62 | 1.15 |
| 4.85 | 1.36 | 0.75 | 0.58 | 1.31 | 0.71 | 1.22 |
| 4.95 | 1.20 | 0.74 | 0.59 | 1.36 | 0.79 | 1.26 |
| 5.05 | 1.24 | 0.73 | 0.61 | 1.32 | 0.89 | 1.30 |
| 5.15 | 1.16 | 0.74 | 0.62 | 1.43 | 0.96 | 1.31 |
| 5.25 | 1.06 | 0.73 | 0.65 | 1.44 | 1.05 | 1.33 |
| 5.35 | 1.04 | 0.79 | 0.67 | 1.56 | 1.13 | 1.32 |
| 5.45 | 1.03 | 0.81 | 0.72 | 1.50 | 1.22 | 1.31 |
| 5.55 | 0.99 | 0.84 | 0.73 | 1.50 | 1.24 | 1.27 |
| 5.65 | 1.03 | 0.89 | 0.80 | 1.47 | 1.25 | 1.24 |
| 5.75 | 1.01 | 0.90 | 0.83 | 1.40 | 1.26 | 1.21 |
| 5.85 | 1.07 | 0.97 | 0.88 | 1.39 | 1.21 | 1.16 |
| 5.95 | 1.00 | 1.03 | 0.91 | 1.27 | 1.17 | 1.11 |

At 1490 K:

| r (Å) | Rb–Rb | Rb–Yb | Rb–Au | Yb–Yb | Yb–Au | Au–Au |
| --- | --- | --- | --- | --- | --- | --- |
| 2.35 | 0 | 0 | 0 | 0 | 0 | 0.04 |
| 2.45 | 0 | 0 | 0 | 0 | 0.05 | 0.38 |
| 2.55 | 0 | 0 | 0.01 | 0 | 0.40 | 1.33 |
| 2.65 | 0.01 | 0 | 0.02 | 0 | 1.37 | 2.47 |
| 2.75 | 0 | 0 | 0.12 | 0 | 2.81 | 2.74 |
| 2.85 | 0.05 | 0.01 | 0.32 | 0.01 | 4.15 | 2.57 |
| 2.95 | 0.17 | 0.02 | 0.66 | 0.05 | 4.78 | 2.10 |
| 3.05 | 0.29 | 0.04 | 1.06 | 0.12 | 4.53 | 1.64 |
| 3.15 | 0.57 | 0.09 | 1.53 | 0.26 | 3.88 | 1.26 |
| 3.25 | 0.80 | 0.14 | 1.77 | 0.48 | 3.18 | 1.01 |
| 3.35 | 1.04 | 0.26 | 1.95 | 0.84 | 2.44 | 0.86 |
| 3.45 | 1.17 | 0.39 | 1.89 | 1.20 | 1.93 | 0.75 |
| 3.55 | 1.45 | 0.54 | 1.84 | 1.51 | 1.52 | 0.70 |
| 3.65 | 1.56 | 0.66 | 1.72 | 1.87 | 1.21 | 0.64 |
| 3.75 | 1.72 | 0.77 | 1.49 | 1.97 | 1.00 | 0.65 |
| 3.85 | 1.89 | 0.86 | 1.36 | 2.25 | 0.81 | 0.65 |
| 3.95 | 1.90 | 0.88 | 1.21 | 2.08 | 0.70 | 0.68 |
| 4.05 | 1.92 | 0.98 | 1.07 | 2.13 | 0.64 | 0.70 |
| 4.15 | 1.85 | 1.03 | 0.94 | 1.98 | 0.58 | 0.75 |
| 4.25 | 1.82 | 0.97 | 0.87 | 1.82 | 0.57 | 0.81 |
| 4.35 | 1.72 | 1.01 | 0.77 | 1.67 | 0.55 | 0.87 |
| 4.45 | 1.57 | 0.92 | 0.73 | 1.56 | 0.54 | 0.94 |
| 4.55 | 1.57 | 0.90 | 0.69 | 1.44 | 0.58 | 0.99 |
| 4.65 | 1.37 | 0.89 | 0.66 | 1.37 | 0.61 | 1.05 |
| 4.75 | 1.46 | 0.86 | 0.63 | 1.33 | 0.65 | 1.11 |
| 4.85 | 1.34 | 0.83 | 0.64 | 1.30 | 0.71 | 1.18 |
| 4.95 | 1.31 | 0.74 | 0.63 | 1.31 | 0.79 | 1.24 |
| 5.05 | 1.12 | 0.74 | 0.61 | 1.39 | 0.86 | 1.27 |
| 5.15 | 1.10 | 0.76 | 0.65 | 1.38 | 0.96 | 1.31 |
| 5.25 | 1.07 | 0.79 | 0.68 | 1.43 | 1.04 | 1.30 |
| 5.35 | 1.02 | 0.76 | 0.67 | 1.43 | 1.14 | 1.29 |
| 5.45 | 1.04 | 0.82 | 0.73 | 1.52 | 1.17 | 1.28 |
| 5.55 | 1.00 | 0.89 | 0.78 | 1.51 | 1.21 | 1.25 |
| 5.65 | 1.01 | 0.90 | 0.80 | 1.43 | 1.24 | 1.23 |
| 5.75 | 1.04 | 0.92 | 0.85 | 1.41 | 1.21 | 1.19 |
| 5.85 | 1.03 | 1.01 | 0.90 | 1.33 | 1.17 | 1.14 |
| 5.95 | 1.00 | 1.01 | 0.92 | 1.17 | 1.18 | 1.13 |

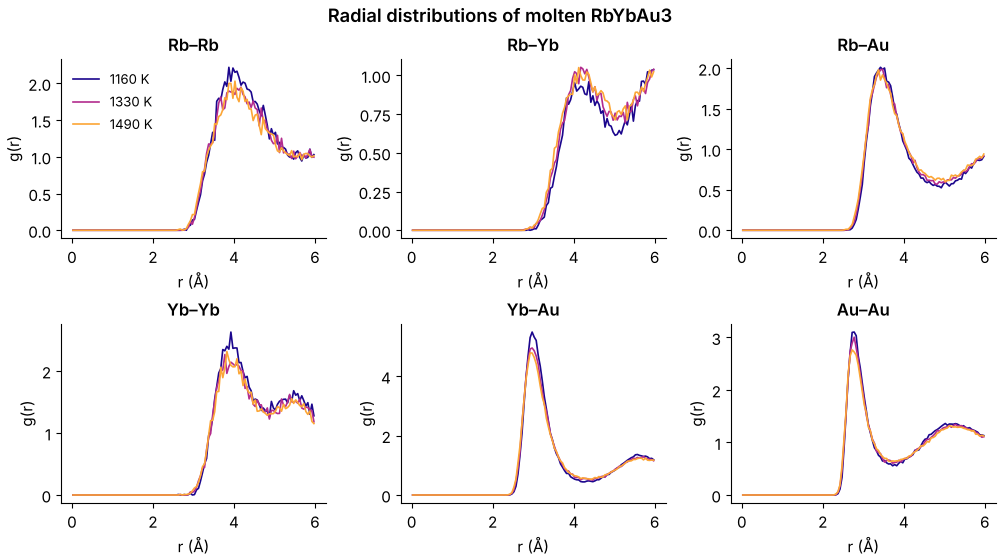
The radial distribution of each pair of elements in molten RbYbAu3, at 1160, 1330 and 1490 K.

The number of neighbours is the integral of 4πr²ρ g(r) out to the minimum after the first peak, on the finer steps. A peak under 0.8 doesn't count, and a pair is left out unless g(r), smoothed, then falls to under 1 and under 0.6 of the peak within the range gathered.

| T (K) | Pair | Peak (Å) | Height | Minimum (Å) | Of the second round the first | Of the first round the second |
| --- | --- | --- | --- | --- | --- | --- |
| 1160 | Rb–Rb | 3.88 | 2.2 | 5.75 | 6.35 | 6.35 |
| 1160 | Rb–Au | 3.43 | 2.0 | 4.90 | 8.18 | 2.73 |
| 1330 | Rb–Au | 3.48 | 2.0 | 4.85 | 7.94 | 2.65 |
| 1490 | Rb–Au | 3.38 | 2.0 | 5.05 | 8.79 | 2.93 |
| 1160 | Yb–Au | 2.98 | 5.5 | 4.30 | 9.72 | 3.24 |
| 1330 | Yb–Au | 2.98 | 4.9 | 4.45 | 9.73 | 3.24 |
| 1490 | Yb–Au | 2.93 | 4.8 | 4.40 | 9.38 | 3.13 |
| 1160 | Au–Au | 2.78 | 3.1 | 3.80 | 4.34 | 4.34 |
| 1330 | Au–Au | 2.78 | 3.0 | 3.80 | 4.23 | 4.23 |
| 1490 | Au–Au | 2.73 | 2.8 | 3.75 | 4.05 | 4.05 |

The same integral, out to about a covalent bond's length, shows bonds between elements that were given negative nominal charges, which those charges don't allow for. The crystal's are counted for as many atoms.

| T (K) | Pair | Within (Å) | Bonds in the box |
| --- | --- | --- | --- |
| crystal at rest | Au–Au | 3.10 | 288.0 |
| 1160 | Au–Au | 3.10 | 263.1 |
| 1330 | Au–Au | 3.10 | 249.1 |
| 1490 | Au–Au | 3.10 | 241.3 |

## Diffusion

The mean squared displacement of Rb, in Å²:

| Time (ps) | 1160 K | 1330 K | 1490 K |
| --- | --- | --- | --- |
| 0.1 | 0.28 | 0.33 | 0.37 |
| 0.2 | 0.76 | 0.90 | 0.99 |
| 0.3 | 1.06 | 1.29 | 1.43 |
| 0.4 | 1.26 | 1.57 | 1.74 |
| 0.7 | 1.86 | 2.41 | 2.68 |
| 1.2 | 2.70 | 3.71 | 4.13 |
| 1.9 | 3.78 | 5.44 | 6.05 |
| 3.1 | 5.57 | 8.32 | 9.24 |
| 5.0 | 8.19 | 12.92 | 14.19 |
| 7.5 | 11.83 | 19.02 | 20.94 |
| 10.0 | 15.38 | 25.14 | 27.62 |
| 12.5 | 18.86 | 30.96 | 33.92 |
| 15.0 | 22.45 | 37.24 | 40.86 |
| 17.5 | 26.65 | 43.58 | 48.15 |
| 20.0 | 29.50 | 48.91 | 54.97 |

The mean squared displacement of Yb, in Å²:

| Time (ps) | 1160 K | 1330 K | 1490 K |
| --- | --- | --- | --- |
| 0.1 | 0.13 | 0.16 | 0.17 |
| 0.2 | 0.32 | 0.40 | 0.44 |
| 0.3 | 0.42 | 0.55 | 0.62 |
| 0.4 | 0.52 | 0.69 | 0.79 |
| 0.7 | 0.80 | 1.11 | 1.29 |
| 1.2 | 1.16 | 1.69 | 2.03 |
| 1.9 | 1.59 | 2.41 | 2.99 |
| 3.1 | 2.23 | 3.55 | 4.57 |
| 5.0 | 3.12 | 5.25 | 6.91 |
| 7.5 | 4.33 | 7.43 | 10.07 |
| 10.0 | 5.48 | 9.46 | 13.02 |
| 12.5 | 6.58 | 11.46 | 15.86 |
| 15.0 | 7.68 | 13.72 | 18.80 |
| 17.5 | 8.88 | 15.78 | 21.35 |
| 20.0 | 9.97 | 17.86 | 24.80 |

The mean squared displacement of Au, in Å²:

| Time (ps) | 1160 K | 1330 K | 1490 K |
| --- | --- | --- | --- |
| 0.1 | 0.12 | 0.14 | 0.16 |
| 0.2 | 0.35 | 0.42 | 0.46 |
| 0.3 | 0.57 | 0.70 | 0.78 |
| 0.4 | 0.77 | 0.97 | 1.08 |
| 0.7 | 1.22 | 1.63 | 1.86 |
| 1.2 | 1.84 | 2.58 | 3.02 |
| 1.9 | 2.63 | 3.83 | 4.59 |
| 3.1 | 3.89 | 5.89 | 7.16 |
| 5.0 | 5.75 | 9.00 | 11.08 |
| 7.5 | 8.26 | 13.18 | 16.42 |
| 10.0 | 10.74 | 17.29 | 21.48 |
| 12.5 | 13.30 | 21.35 | 26.43 |
| 15.0 | 15.99 | 25.64 | 31.26 |
| 17.5 | 18.50 | 29.70 | 35.68 |
| 20.0 | 21.10 | 33.43 | 40.21 |

D is a sixth of the slope between a tenth and four tenths of the run, with an error from resampling the atoms. The table has it in 10⁻⁵ cm²/s, which is a tenth of an Å²/ps.

| Element | 1160 K | 1330 K | 1490 K |
| --- | --- | --- | --- |
| Rb | 2.39 ± 0.22 | 4.02 ± 0.34 | 4.51 ± 0.46 |
| Yb | 0.76 ± 0.07 | 1.40 ± 0.12 | 1.95 ± 0.13 |
| Au | 1.71 ± 0.10 | 2.72 ± 0.15 | 3.22 ± 0.16 |

## Viscosity

The viscosity is V/kT times the integral of a shear stress's correlation with itself. Five independent shear stresses were followed, each in two halves of the run, and the error is the standard error of those ten. The table has the integral in mPa s against its upper limit.

| Limit (ps) | 1160 K | 1330 K | 1490 K |
| --- | --- | --- | --- |
| 0.2 | 1.77 ± 0.15 | 1.88 ± 0.08 | 1.53 ± 0.07 |
| 0.4 | 2.22 ± 0.22 | 2.47 ± 0.17 | 1.83 ± 0.09 |
| 0.6 | 2.57 ± 0.26 | 2.71 ± 0.29 | 1.92 ± 0.15 |
| 0.8 | 2.83 ± 0.29 | 2.74 ± 0.39 | 2.05 ± 0.21 |
| 1.0 | 2.99 ± 0.35 | 2.79 ± 0.44 | 2.20 ± 0.26 |
| 1.2 | 3.18 ± 0.41 | 2.92 ± 0.52 | 2.28 ± 0.32 |
| 1.4 | 3.35 ± 0.50 | 3.11 ± 0.57 | 2.30 ± 0.35 |
| 1.6 | 3.36 ± 0.57 | 3.25 ± 0.61 | 2.38 ± 0.39 |
| 1.8 | 3.35 ± 0.61 | 3.25 ± 0.65 | 2.42 ± 0.42 |
| 2.0 | 3.41 ± 0.65 | 3.33 ± 0.66 | 2.46 ± 0.46 |
| 2.2 | 3.49 ± 0.67 | 3.41 ± 0.69 | 2.52 ± 0.51 |
| 2.4 | 3.51 ± 0.72 | 3.39 ± 0.68 | 2.59 ± 0.56 |
| 2.6 | 3.63 ± 0.81 | 3.34 ± 0.67 | 2.72 ± 0.59 |
| 2.8 | 3.78 ± 0.89 | 3.28 ± 0.69 | 2.77 ± 0.63 |
| 3.0 | 3.97 ± 0.98 | 3.23 ± 0.69 | 2.76 ± 0.65 |
| 3.2 | 4.13 ± 1.04 | 3.07 ± 0.74 | 2.81 ± 0.67 |
| 3.4 | 4.22 ± 1.09 | 2.92 ± 0.73 | 2.97 ± 0.68 |
| 3.6 | 4.18 ± 1.12 | 2.87 ± 0.74 | 3.04 ± 0.66 |
| 3.8 | 4.04 ± 1.21 | 2.80 ± 0.74 | 3.05 ± 0.66 |
| 4.0 | 3.99 ± 1.27 | 2.63 ± 0.75 | 3.06 ± 0.69 |

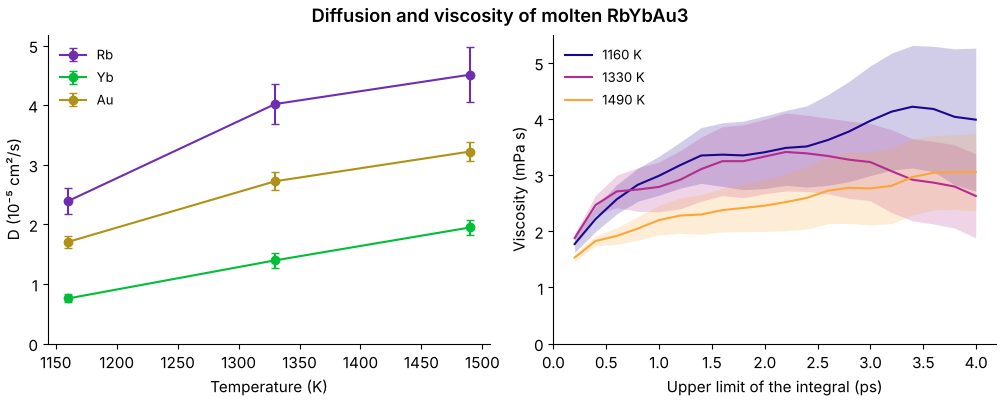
Each element's diffusion coefficient in molten RbYbAu3 against temperature (left), and the Green–Kubo integral of its shear stress with its standard error (right). Its noise grows with the limit, so a viscosity is read from the first stretch that rises by under 15%, if there is one, and leaves out any later drift.

Noise grows with the limit, so the value taken is the mean over the first stretch, from 0.6, 1, 1.4 or 2 ps to twice that, in which the integral rises by under 15%. Half that stretch's change is added to its error in quadrature. Failing such a stretch the last is used, and gives only a lower limit if the rise is larger than the error. At 1160 K it is 3.27 ± 0.55 mPa s, from 1 to 2 ps. At 1330 K it is 2.79 ± 0.42 mPa s, from 0.6 to 1.2 ps. At 1490 K it is 2.34 ± 0.39 mPa s, from 1 to 2 ps.
